# Photoelasticity: K2Na2Ca10Ag3HgCl28, polymorph F1

The nominal charges in K2Na2Ca10Ag3HgCl28 are K +1, Na +1, Ca +2, Ag +1, Hg +1 and Cl -1.

The state of this polymorph that was run is F1-1.

The modes are from r²SCAN+rVV10, and the response to a field from HSE06, in our DFT code. The log of the vibrations tells of the spins.

A strain changes the refractive indices. The photoelastic tensor p is the slope of the inverse of ε∞ against the strain.

The relaxed cell was strained in each of the six ways, in both senses, with the atoms held at their fractional places. The stress in GPa, positive in tension, and the forces in eV/Å are from r²SCAN+rVV10 on a mesh of 5×4×4 k-points. ε∞ is from HSE06 on a mesh of 3×2×2. Shears are engineering strains, and tensors are listed as xx, yy, zz, yz, xz and xy. Our DFT code returned:

```
strain xx +1%
stress 0.7390 0.1801 0.2298 -0.0024 0.0080 -0.0350
ε∞ 2.924520 2.915060 2.881228 0.010090 0.004342 -0.003795
Na1 0.00305 -0.01033 0.00438
Na2 -0.01106 0.00219 -0.00189
Cl1 -0.02541 -0.00859 0.00637
Cl2 0.01287 -0.00938 0.00436
Cl3 0.03235 0.00184 -0.01862
Cl4 0.01765 0.00399 0.02206
Cl5 0.02438 0.01255 0.00093
Cl6 -0.06233 0.01183 -0.02121
Cl7 -0.00354 -0.00107 0.00120
Cl8 -0.06951 0.00435 0.01891
Cl9 0.01323 -0.00470 -0.01353
Cl10 0.01211 -0.00275 -0.00109
Cl11 -0.04109 0.02043 -0.00308
Cl12 0.03950 0.00243 0.01989
Cl13 0.06976 0.00124 -0.01158
Cl14 -0.00155 -0.01761 0.00282
Cl15 -0.03069 -0.01027 0.00792
Cl16 0.00210 -0.01259 0.00319
Cl17 0.03266 -0.00113 -0.01616
Cl18 0.02457 0.00869 0.01372
Cl19 0.02276 0.00213 0.00133
Cl20 -0.05687 0.01683 -0.02010
Cl21 -0.01186 0.00154 0.00009
Cl22 -0.07247 0.00603 0.02147
Cl23 0.00946 -0.00138 -0.01749
Cl24 0.01144 -0.00345 -0.00154
Cl25 -0.05909 0.01638 0.01468
Cl26 0.03901 -0.00259 0.00845
Cl27 0.06896 0.00293 -0.01671
Cl28 -0.00037 -0.01364 0.00585
K1 -0.01690 -0.00531 0.00321
K2 -0.02073 -0.00473 0.00471
Ca1 0.00662 0.01279 -0.02284
Ca2 -0.00540 0.01744 0.01772
Ca3 0.04509 -0.00558 0.00027
Ca4 -0.00079 -0.01952 -0.00983
Ca5 -0.00137 -0.00739 0.01187
Ca6 0.00390 0.01576 -0.02757
Ca7 -0.00376 0.01618 0.01108
Ca8 0.03180 -0.00592 -0.00108
Ca9 -0.00051 -0.01919 -0.01456
Ca10 0.00296 -0.00763 0.01186
Ag1 0.00242 -0.01348 0.00160
Ag2 -0.00805 0.00610 -0.00003
Ag3 -0.01230 0.00714 -0.00170
Hg1 -0.01302 -0.00258 0.00064

strain xx -1%
stress -0.8226 -0.1880 -0.2452 0.0059 -0.0059 0.0416
ε∞ 2.965671 2.932919 2.908240 0.007215 0.007585 -0.006169
Na1 -0.00353 0.01182 -0.00296
Na2 0.01370 -0.00164 0.00637
Cl1 0.03166 0.00756 -0.00672
Cl2 -0.01773 0.00907 -0.01027
Cl3 -0.03828 -0.00025 0.01969
Cl4 -0.02059 -0.00271 -0.02358
Cl5 -0.02954 -0.01203 -0.00333
Cl6 0.06956 -0.01308 0.02414
Cl7 0.00345 0.00108 -0.00223
Cl8 0.07826 -0.00542 -0.02235
Cl9 -0.01155 0.00174 0.01551
Cl10 -0.01250 0.00175 0.00352
Cl11 0.04748 -0.02145 0.00664
Cl12 -0.04708 -0.00246 -0.02167
Cl13 -0.07935 0.00069 0.01314
Cl14 0.00259 0.01815 -0.00275
Cl15 0.03508 0.00880 -0.00665
Cl16 -0.00432 0.01217 -0.00708
Cl17 -0.03954 0.00093 0.01585
Cl18 -0.03040 -0.00808 -0.01633
Cl19 -0.02746 -0.00155 -0.00465
Cl20 0.06345 -0.01585 0.02378
Cl21 0.01382 -0.00100 -0.00014
Cl22 0.08270 -0.00520 -0.02414
Cl23 -0.00772 0.00221 0.01999
Cl24 -0.01158 0.00397 0.00447
Cl25 0.06871 -0.01621 -0.01538
Cl26 -0.04544 0.00042 -0.01075
Cl27 -0.07616 -0.00099 0.01698
Cl28 0.00326 0.01618 -0.00549
K1 0.02136 0.00538 -0.00327
K2 0.02485 0.00561 -0.00407
Ca1 -0.01014 -0.01458 0.02197
Ca2 0.00491 -0.01994 -0.01433
Ca3 -0.05251 0.00563 -0.00283
Ca4 0.00000 0.02028 0.01034
Ca5 0.00202 0.00817 -0.01275
Ca6 -0.00593 -0.02014 0.02585
Ca7 0.00419 -0.01682 -0.00917
Ca8 -0.03604 0.00358 0.00018
Ca9 0.00072 0.02120 0.01434
Ca10 -0.00097 0.00821 -0.01305
Ag1 -0.00612 0.01459 -0.00241
Ag2 0.01140 -0.00642 0.00150
Ag3 0.01549 -0.00652 0.00295
Hg1 0.01582 0.00313 0.00114

strain yy +1%
stress 0.1805 0.7281 0.2206 0.0091 0.0002 -0.0131
ε∞ 2.936705 2.902153 2.881357 0.006176 0.006522 -0.005264
Na1 -0.00225 0.00890 -0.00996
Na2 0.00054 -0.01739 0.00184
Cl1 -0.00332 -0.07427 0.01942
Cl2 0.01062 0.01572 0.00861
Cl3 0.00142 0.05166 -0.02238
Cl4 0.00594 0.05075 0.02626
Cl5 -0.00506 0.02119 -0.00333
Cl6 -0.00508 0.00833 -0.00709
Cl7 -0.01457 0.00497 -0.00395
Cl8 -0.00779 -0.02038 0.00602
Cl9 0.01195 -0.07077 -0.02872
Cl10 0.00864 -0.04665 0.00178
Cl11 0.00603 0.01497 -0.00647
Cl12 0.00188 0.00422 0.01136
Cl13 0.00283 0.05380 -0.00637
Cl14 -0.00150 0.00062 -0.00365
Cl15 -0.00255 -0.07363 0.02053
Cl16 0.00012 0.01537 0.00897
Cl17 0.00275 0.05084 -0.01748
Cl18 0.01251 0.06072 0.02071
Cl19 -0.00748 0.00905 -0.00608
Cl20 -0.00774 0.01593 -0.00374
Cl21 -0.00825 0.00314 0.00231
Cl22 -0.00741 -0.01778 0.00704
Cl23 0.00360 -0.06623 -0.03142
Cl24 0.00923 -0.04489 0.00349
Cl25 -0.00023 0.00983 0.00494
Cl26 0.00391 -0.00154 0.00741
Cl27 0.01079 0.05203 -0.01423
Cl28 0.00230 0.00012 -0.00209
K1 -0.00368 -0.01281 0.00093
K2 -0.00301 -0.00427 0.00173
Ca1 0.00450 -0.00006 -0.00058
Ca2 0.00354 -0.00049 -0.01805
Ca3 -0.00326 0.02708 -0.00063
Ca4 -0.00577 -0.00131 0.01527
Ca5 -0.00070 -0.01856 -0.00164
Ca6 0.00515 -0.01228 0.00177
Ca7 0.00150 0.00102 -0.01521
Ca8 -0.00237 0.02751 0.00514
Ca9 -0.00433 -0.00437 0.02032
Ca10 -0.00669 -0.00636 0.01344
Ag1 -0.00725 0.00983 -0.01303
Ag2 0.00326 -0.00198 0.00439
Ag3 0.00234 -0.00378 0.00127
Hg1 -0.00502 -0.01779 0.00115

strain yy -1%
stress -0.1875 -0.8124 -0.2351 -0.0087 0.0043 0.0139
ε∞ 2.953442 2.945926 2.908118 0.011151 0.005402 -0.004688
Na1 0.00311 -0.00924 0.01192
Na2 0.00040 0.02016 0.00215
Cl1 0.00520 0.08357 -0.02204
Cl2 -0.01231 -0.01943 -0.01451
Cl3 -0.00063 -0.05826 0.02348
Cl4 -0.00559 -0.05828 -0.02866
Cl5 0.00402 -0.02443 0.00106
Cl6 0.00402 -0.00766 0.00713
Cl7 0.01556 -0.00616 0.00355
Cl8 0.00735 0.02444 -0.00700
Cl9 -0.01110 0.07687 0.03394
Cl10 -0.00808 0.05388 0.00001
Cl11 -0.00834 -0.01634 0.01078
Cl12 -0.00272 -0.00548 -0.01194
Cl13 -0.00452 -0.06025 0.00804
Cl14 0.00064 -0.00097 0.00403
Cl15 0.00210 0.08224 -0.02165
Cl16 0.00027 -0.01954 -0.01332
Cl17 -0.00270 -0.05984 0.01656
Cl18 -0.01503 -0.06881 -0.02434
Cl19 0.00730 -0.01190 0.00321
Cl20 0.00654 -0.01358 0.00461
Cl21 0.00905 -0.00283 -0.00289
Cl22 0.00805 0.02355 -0.00693
Cl23 -0.00323 0.07614 0.03672
Cl24 -0.00843 0.05370 -0.00115
Cl25 0.00009 -0.00992 -0.00473
Cl26 -0.00351 -0.00252 -0.00830
Cl27 -0.01050 -0.05781 0.01452
Cl28 -0.00129 0.00262 0.00339
K1 0.00543 0.01480 -0.00064
K2 0.00449 0.00680 -0.00074
Ca1 -0.00704 -0.00079 -0.00098
Ca2 -0.00555 -0.00047 0.02272
Ca3 0.00166 -0.03121 -0.00242
Ca4 0.00616 0.00070 -0.01589
Ca5 0.00223 0.02079 0.00111
Ca6 -0.00740 0.00975 -0.00471
Ca7 -0.00273 0.00010 0.01868
Ca8 0.00296 -0.03370 -0.00682
Ca9 0.00638 0.00469 -0.02203
Ca10 0.00922 0.00900 -0.01535
Ag1 0.00632 -0.01162 0.01273
Ag2 -0.00170 0.00193 -0.00289
Ag3 -0.00216 0.00501 -0.00055
Hg1 0.00602 0.02022 0.00013

strain zz +1%
stress 0.2302 0.2205 0.6739 -0.0078 -0.0069 0.0366
ε∞ 2.929638 2.909240 2.876938 0.009288 0.005978 -0.005413
Na1 -0.00546 -0.00267 0.00537
Na2 -0.00262 0.00157 0.00284
Cl1 0.00099 -0.00761 -0.00759
Cl2 -0.01421 -0.01784 -0.03701
Cl3 0.00617 0.00627 -0.02003
Cl4 0.00688 -0.00747 0.03336
Cl5 -0.02239 -0.01643 0.00146
Cl6 0.00339 -0.00032 -0.04242
Cl7 -0.00804 0.00169 -0.00342
Cl8 -0.00946 0.00158 -0.00849
Cl9 0.00970 -0.01188 -0.00975
Cl10 0.03648 0.01446 -0.00030
Cl11 0.01784 0.03477 0.03527
Cl12 -0.01145 0.00478 0.06164
Cl13 0.00586 0.00430 0.00030
Cl14 0.00370 -0.00843 -0.00011
Cl15 -0.00144 -0.00931 -0.00629
Cl16 -0.03115 -0.01680 -0.04313
Cl17 0.00127 0.00235 -0.02765
Cl18 0.01183 -0.00404 0.02312
Cl19 -0.02014 -0.02973 -0.00096
Cl20 0.00307 0.01504 -0.04716
Cl21 -0.00507 0.00304 -0.00547
Cl22 -0.00824 0.00119 -0.00863
Cl23 -0.00257 -0.00316 -0.01718
Cl24 0.03832 0.01663 0.00679
Cl25 0.01619 0.03463 0.05393
Cl26 -0.01239 -0.00562 0.05849
Cl27 0.00550 0.00763 0.00387
Cl28 0.00411 -0.00113 0.00207
K1 0.01221 0.00691 0.00280
K2 0.01285 0.00451 0.00176
Ca1 -0.00080 0.00236 0.02137
Ca2 0.00595 -0.00375 0.00747
Ca3 -0.00926 -0.00644 0.00030
Ca4 -0.01579 -0.00436 0.00279
Ca5 -0.00963 0.00649 -0.02324
Ca6 0.00108 -0.00098 0.01889
Ca7 0.01667 -0.00243 0.01443
Ca8 -0.00287 -0.00427 0.00764
Ca9 -0.01851 -0.00629 -0.00679
Ca10 -0.00404 0.01181 -0.02703
Ag1 -0.00386 -0.00107 0.00392
Ag2 0.00294 -0.00243 -0.01179
Ag3 0.00825 -0.00231 -0.01691
Hg1 -0.01187 -0.00526 0.00144

strain zz -1%
stress -0.2447 -0.2351 -0.7368 0.0124 0.0129 -0.0392
ε∞ 2.960631 2.938807 2.912726 0.007999 0.005984 -0.004536
Na1 0.00645 0.00362 -0.00273
Na2 0.00296 -0.00189 0.00197
Cl1 -0.00033 0.00760 0.00849
Cl2 0.01696 0.02046 0.03524
Cl3 -0.00529 -0.00421 0.02171
Cl4 -0.00497 0.00983 -0.03703
Cl5 0.02534 0.02177 -0.00360
Cl6 -0.00638 -0.00262 0.04588
Cl7 0.00849 -0.00174 0.00225
Cl8 0.00985 -0.00284 0.00892
Cl9 -0.01059 0.00909 0.01186
Cl10 -0.04073 -0.01972 0.00268
Cl11 -0.02392 -0.03918 -0.03499
Cl12 0.01332 -0.00294 -0.06653
Cl13 -0.00704 -0.00382 -0.00109
Cl14 -0.00471 0.00798 0.00134
Cl15 -0.00012 0.00881 0.00892
Cl16 0.03612 0.01915 0.04334
Cl17 -0.00079 -0.00196 0.02870
Cl18 -0.01317 0.00553 -0.02620
Cl19 0.02373 0.03496 -0.00203
Cl20 -0.00656 -0.01610 0.05195
Cl21 0.00548 -0.00275 0.00548
Cl22 0.00958 -0.00061 0.01006
Cl23 0.00103 0.00411 0.01989
Cl24 -0.04250 -0.02060 -0.00444
Cl25 -0.02025 -0.03800 -0.05810
Cl26 0.01530 0.00534 -0.06415
Cl27 -0.00461 -0.00697 -0.00692
Cl28 -0.00312 0.00256 -0.00031
K1 -0.01131 -0.00756 -0.00232
K2 -0.01249 -0.00365 -0.00034
Ca1 -0.00023 -0.00223 -0.02463
Ca2 -0.00776 0.00302 -0.00505
Ca3 0.00936 0.00783 -0.00568
Ca4 0.01649 0.00409 -0.00351
Ca5 0.01101 -0.00763 0.02495
Ca6 -0.00175 -0.00138 -0.02263
Ca7 -0.01840 0.00301 -0.01360
Ca8 0.00472 0.00321 -0.01211
Ca9 0.02111 0.00762 0.00525
Ca10 0.00628 -0.01292 0.02864
Ag1 0.00268 0.00132 -0.00265
Ag2 -0.00202 0.00251 0.01406
Ag3 -0.00905 0.00338 0.01841
Hg1 0.01182 0.00448 0.00063

strain yz +2%
stress -0.0110 0.0027 -0.0314 0.3350 0.0861 -0.0051
ε∞ 2.948450 2.920310 2.896994 0.008811 0.005589 -0.004913
Na1 -0.00376 -0.00754 -0.01359
Na2 -0.00098 0.00563 0.02763
Cl1 0.00231 0.03979 -0.01443
Cl2 0.00035 -0.00768 -0.05124
Cl3 0.00556 -0.04545 0.01470
Cl4 -0.00289 0.02851 -0.02160
Cl5 0.00362 -0.00093 -0.08005
Cl6 -0.00083 -0.01031 0.03585
Cl7 -0.00455 0.00675 0.00109
Cl8 -0.00612 0.02469 0.00568
Cl9 -0.00243 -0.03818 0.00066
Cl10 -0.01490 0.00642 0.05567
Cl11 -0.00814 0.00336 0.08022
Cl12 0.00694 0.01734 -0.02362
Cl13 0.00611 -0.02855 0.00297
Cl14 -0.00590 -0.00366 0.00093
Cl15 -0.00019 0.04017 -0.01678
Cl16 0.00080 -0.00685 -0.05239
Cl17 0.00407 -0.04091 0.00771
Cl18 -0.00075 0.04003 -0.01688
Cl19 0.00441 -0.00686 -0.07634
Cl20 -0.00215 -0.02130 0.03102
Cl21 -0.00313 0.00839 0.00518
Cl22 -0.00346 0.02404 0.00624
Cl23 0.00249 -0.03938 0.00685
Cl24 -0.01192 0.00807 0.05888
Cl25 -0.00091 0.01167 0.08464
Cl26 0.00995 0.00437 -0.03434
Cl27 0.00424 -0.02786 0.00877
Cl28 -0.00624 -0.00642 -0.00515
K1 -0.01141 -0.01041 0.02851
K2 -0.00931 -0.00627 0.02755
Ca1 0.03053 -0.00397 -0.02506
Ca2 -0.00752 -0.01599 0.00417
Ca3 0.01207 0.00419 -0.05939
Ca4 0.00104 0.01300 -0.01456
Ca5 -0.00701 0.00212 0.02473
Ca6 0.02453 -0.00296 -0.02232
Ca7 -0.00109 -0.01398 0.01468
Ca8 0.00922 0.00673 -0.04741
Ca9 -0.00379 0.01058 -0.02934
Ca10 -0.01212 0.01486 0.04974
Ag1 -0.00017 0.00655 -0.02307
Ag2 0.00730 0.00392 0.00146
Ag3 0.00143 0.00414 0.00408
Hg1 -0.00530 0.01014 0.03793

strain yz -2%
stress 0.0055 -0.0328 0.0087 -0.3344 -0.0809 0.0007
ε∞ 2.942056 2.927880 2.892770 0.008334 0.006441 -0.005042
Na1 0.00495 0.00922 0.01603
Na2 0.00148 -0.00764 -0.02353
Cl1 -0.00068 -0.03761 0.01309
Cl2 -0.00105 0.00724 0.04659
Cl3 -0.00477 0.04689 -0.01485
Cl4 0.00365 -0.02610 0.02206
Cl5 -0.00311 0.00233 0.07716
Cl6 -0.00101 0.00442 -0.03618
Cl7 0.00490 -0.00553 -0.00128
Cl8 0.00603 -0.02853 -0.00374
Cl9 0.00300 0.03790 0.00382
Cl10 0.01326 -0.00821 -0.05272
Cl11 0.00379 -0.00455 -0.07694
Cl12 -0.00643 -0.01570 0.02246
Cl13 -0.00781 0.02777 -0.00383
Cl14 0.00445 0.00144 -0.00080
Cl15 -0.00055 -0.03840 0.01702
Cl16 0.00087 0.00588 0.04964
Cl17 -0.00416 0.04048 -0.00832
Cl18 -0.00151 -0.03952 0.01536
Cl19 -0.00301 0.00858 0.07244
Cl20 -0.00007 0.01871 -0.03049
Cl21 0.00329 -0.00754 -0.00549
Cl22 0.00455 -0.02540 -0.00371
Cl23 -0.00225 0.04360 -0.00189
Cl24 0.01059 -0.00824 -0.05562
Cl25 -0.00151 -0.01167 -0.08590
Cl26 -0.00866 -0.00417 0.03147
Cl27 -0.00415 0.02623 -0.01045
Cl28 0.00691 0.00766 0.00611
K1 0.01249 0.00430 -0.02834
K2 0.01008 0.00153 -0.02629
Ca1 -0.03247 0.00509 0.02198
Ca2 0.00652 0.01459 0.00101
Ca3 -0.01312 0.00484 0.05590
Ca4 -0.00034 -0.01191 0.01448
Ca5 0.00854 -0.00235 -0.02579
Ca6 -0.02536 0.00082 0.01722
Ca7 0.00072 0.01410 -0.01133
Ca8 -0.00850 -0.00067 0.04468
Ca9 0.00643 -0.00682 0.02986
Ca10 0.01435 -0.01830 -0.05009
Ag1 -0.00052 -0.00526 0.02170
Ag2 -0.00514 -0.00315 -0.00114
Ag3 -0.00070 -0.00263 -0.00440
Hg1 0.00602 -0.01375 -0.03696

strain xz +2%
stress -0.0018 -0.0073 -0.0324 0.0858 0.3587 -0.0085
ε∞ 2.942215 2.925974 2.895502 0.008269 0.006429 -0.004134
Na1 0.00972 -0.00214 -0.02513
Na2 -0.01098 0.00071 0.02135
Cl1 0.02941 0.00227 0.00634
Cl2 -0.01590 -0.00167 -0.06767
Cl3 -0.03587 0.00611 0.01271
Cl4 0.00390 0.00895 -0.01482
Cl5 0.00580 0.00263 -0.07353
Cl6 -0.05112 0.00966 0.01832
Cl7 0.00954 -0.00460 0.01007
Cl8 0.03892 -0.00601 -0.02225
Cl9 -0.00968 0.00402 0.01401
Cl10 -0.00537 -0.01341 0.09214
Cl11 0.01564 -0.01186 0.06405
Cl12 0.04142 0.00335 -0.03213
Cl13 -0.03672 0.00148 0.00666
Cl14 0.00187 -0.00950 0.00752
Cl15 0.03150 0.00060 0.00622
Cl16 -0.01698 -0.00063 -0.07024
Cl17 -0.03784 0.00704 0.00200
Cl18 0.01852 0.00694 -0.01189
Cl19 0.00522 0.00390 -0.06759
Cl20 -0.05011 -0.00322 0.02168
Cl21 -0.00240 -0.00249 0.00155
Cl22 0.03960 -0.00098 -0.01814
Cl23 0.00295 -0.00140 0.02260
Cl24 -0.00416 -0.00946 0.09356
Cl25 0.02456 -0.00144 0.06084
Cl26 0.04373 -0.00043 -0.03801
Cl27 -0.03807 0.00399 0.00605
Cl28 0.00082 -0.01126 0.00807
K1 0.00426 -0.01312 0.04128
K2 0.00669 -0.01073 0.04199
Ca1 -0.03380 0.01993 -0.02056
Ca2 0.01980 -0.01710 0.01480
Ca3 0.00426 0.00663 -0.05708
Ca4 -0.01768 0.00988 -0.02136
Ca5 0.02413 -0.00803 -0.00671
Ca6 -0.04364 0.02608 -0.01954
Ca7 0.01964 -0.00892 0.02751
Ca8 0.00166 0.00710 -0.05235
Ca9 -0.01947 0.00284 -0.03412
Ca10 0.02798 -0.00557 0.00660
Ag1 0.01730 0.00243 -0.03630
Ag2 -0.00066 0.00242 0.02315
Ag3 -0.01094 0.00156 0.02939
Hg1 -0.00744 0.00343 0.02894

strain xz -2%
stress -0.0296 0.0008 0.0070 -0.0812 -0.3564 0.0056
ε∞ 2.948134 2.922218 2.894139 0.009107 0.005470 -0.005811
Na1 -0.00736 0.00441 0.02543
Na2 0.00900 -0.00057 -0.01619
Cl1 -0.03075 -0.00228 -0.00400
Cl2 0.01543 0.00252 0.06368
Cl3 0.03635 -0.00461 -0.01269
Cl4 -0.00269 -0.00799 0.01361
Cl5 -0.00599 -0.00037 0.07063
Cl6 0.05135 -0.01164 -0.01285
Cl7 -0.00976 0.00440 -0.01122
Cl8 -0.03624 0.00524 0.02036
Cl9 0.00608 -0.00595 -0.01511
Cl10 0.00497 0.01021 -0.08847
Cl11 -0.01918 0.00817 -0.06010
Cl12 -0.04076 -0.00281 0.02866
Cl13 0.03421 -0.00097 -0.00793
Cl14 -0.00570 0.00961 -0.00826
Cl15 -0.03498 -0.00098 -0.00239
Cl16 0.01913 0.00176 0.06849
Cl17 0.03812 -0.00728 -0.00338
Cl18 -0.02012 -0.00613 0.00940
Cl19 -0.00503 -0.00205 0.06386
Cl20 0.04987 0.00327 -0.01489
Cl21 0.00366 0.00289 -0.00202
Cl22 -0.03569 0.00222 0.01730
Cl23 -0.00744 0.00317 -0.02255
Cl24 0.00407 0.00781 -0.08965
Cl25 -0.02628 -0.00095 -0.06236
Cl26 -0.04129 -0.00107 0.03480
Cl27 0.03804 -0.00301 -0.00852
Cl28 -0.00283 0.01350 -0.00825
K1 -0.00785 0.01364 -0.04119
K2 -0.01116 0.01229 -0.04128
Ca1 0.03291 -0.02242 0.01987
Ca2 -0.02097 0.01541 -0.01151
Ca3 0.00310 -0.00718 0.05313
Ca4 0.01883 -0.00856 0.02401
Ca5 -0.02108 0.00933 0.00484
Ca6 0.04366 -0.03094 0.01815
Ca7 -0.02164 0.00828 -0.02749
Ca8 0.00781 -0.00983 0.04954
Ca9 0.02323 -0.00012 0.03666
Ca10 -0.02503 0.00686 -0.00878
Ag1 -0.01720 -0.00046 0.03283
Ag2 0.00194 -0.00253 -0.02052
Ag3 0.01126 -0.00116 -0.02665
Hg1 0.00398 -0.00316 -0.02701

strain xy +2%
stress -0.0782 -0.0298 0.0755 -0.0019 -0.0057 0.2673
ε∞ 2.948130 2.923526 2.893309 0.008971 0.006638 0.002307
Na1 -0.01498 -0.00484 0.00440
Na2 -0.00115 -0.00232 0.00026
Cl1 -0.01715 -0.00124 0.00715
Cl2 -0.00131 0.00933 -0.00418
Cl3 -0.00300 0.00418 0.00390
Cl4 0.00472 0.00284 -0.00169
Cl5 -0.00209 -0.00837 0.00289
Cl6 0.03492 -0.01602 -0.00375
Cl7 -0.00302 -0.00192 -0.00647
Cl8 0.01415 -0.01953 -0.00036
Cl9 -0.02153 0.01215 -0.00204
Cl10 -0.00337 0.01101 -0.01419
Cl11 0.02089 -0.00092 -0.00800
Cl12 -0.01159 0.00537 0.01069
Cl13 -0.00568 0.02043 0.00053
Cl14 -0.00262 0.00516 -0.00464
Cl15 -0.01925 -0.00128 0.00657
Cl16 -0.00531 0.01123 -0.00296
Cl17 0.00181 0.00220 0.00386
Cl18 0.00741 -0.00540 0.00455
Cl19 -0.00037 -0.01157 0.00331
Cl20 0.03079 -0.01703 -0.00641
Cl21 0.00155 -0.00414 -0.00303
Cl22 0.01396 -0.02117 0.00213
Cl23 -0.02048 0.01700 -0.00372
Cl24 -0.00307 0.01187 -0.01109
Cl25 0.02328 -0.00248 -0.00230
Cl26 -0.00613 0.00022 0.00822
Cl27 0.00144 0.01305 0.00038
Cl28 -0.00984 0.00742 -0.00539
K1 -0.01635 -0.00199 -0.01391
K2 -0.00345 -0.01107 -0.01337
Ca1 0.02991 0.00198 0.03022
Ca2 0.01994 0.00143 -0.00287
Ca3 -0.00564 0.00545 0.00650
Ca4 -0.01837 -0.00400 -0.00403
Ca5 -0.01241 -0.01059 -0.01390
Ca6 0.01731 0.01699 0.02829
Ca7 0.01908 0.00365 0.00309
Ca8 -0.00018 0.00270 0.00732
Ca9 -0.02220 -0.00650 -0.00282
Ca10 -0.00049 -0.00147 -0.00805
Ag1 -0.01533 -0.00727 0.01866
Ag2 0.00786 0.00091 -0.00558
Ag3 0.00833 0.00518 -0.00737
Hg1 -0.01099 -0.01072 -0.00087

strain xy -2%
stress 0.0745 0.0245 -0.0758 0.0039 0.0083 -0.2584
ε∞ 2.942781 2.925214 2.896603 0.008372 0.005302 -0.012178
Na1 0.01608 0.00635 -0.00302
Na2 0.00123 0.00230 0.00395
Cl1 0.01852 0.00239 -0.00736
Cl2 -0.00084 -0.00984 -0.00046
Cl3 0.00225 -0.00230 -0.00413
Cl4 -0.00443 -0.00339 0.00156
Cl5 0.00124 0.00874 -0.00580
Cl6 -0.03524 0.01311 0.00421
Cl7 0.00270 0.00197 0.00548
Cl8 -0.01300 0.01802 -0.00055
Cl9 0.02099 -0.01279 0.00282
Cl10 0.00470 -0.01011 0.01764
Cl11 -0.02104 0.00089 0.01171
Cl12 0.01056 -0.00389 -0.01069
Cl13 0.00325 -0.02081 0.00034
Cl14 0.00168 -0.00579 0.00458
Cl15 0.01825 0.00176 -0.00499
Cl16 0.00376 -0.01187 -0.00011
Cl17 -0.00327 -0.00273 -0.00502
Cl18 -0.00881 0.00443 -0.00616
Cl19 0.00031 0.01039 -0.00702
Cl20 -0.03115 0.01679 0.00793
Cl21 -0.00164 0.00506 0.00261
Cl22 -0.01190 0.02164 -0.00216
Cl23 0.01901 -0.01346 0.00466
Cl24 0.00471 -0.00949 0.01499
Cl25 -0.02202 0.00345 0.00304
Cl26 0.00622 -0.00227 -0.01013
Cl27 -0.00094 -0.01317 -0.00166
Cl28 0.01111 -0.00596 0.00621
K1 0.01616 0.00096 0.01420
K2 0.00314 0.01140 0.01466
Ca1 -0.03019 -0.00341 -0.03281
Ca2 -0.02076 -0.00349 0.00671
Ca3 0.00646 -0.00442 -0.00964
Ca4 0.01787 0.00412 0.00515
Ca5 0.01328 0.01067 0.01360
Ca6 -0.01784 -0.01990 -0.03207
Ca7 -0.01947 -0.00394 -0.00089
Ca8 0.00281 -0.00387 -0.00906
Ca9 0.02362 0.00798 0.00272
Ca10 0.00212 0.00170 0.00715
Ag1 0.01361 0.00751 -0.02008
Ag2 -0.00595 -0.00078 0.00709
Ag3 -0.00780 -0.00411 0.00816
Hg1 0.01063 0.01015 0.00259
```

For the strain xx, ε∞ xx has the slope (2.924520 − 2.965671)/0.02 = -2.0576. The slope of the inverse is −ε∞⁻¹ (slope) ε∞⁻¹. Here and for the indices, ε∞ is the unstrained one of the permittivity's run, from a mesh of 3×2×2, whose xx, yy, zz, yz, xz and xy are 2.9450, 2.9239, 2.8946, 0.0086, 0.0060, -0.0050. With the light's pairs xx, yy, zz, yz, xz and xy as rows and the strains as columns, and averaged over the symmetry, p with the atoms held is:

```
 0.237   0.097   0.179  -0.018   0.017  -0.016
 0.105   0.256   0.173   0.022  -0.011   0.005
 0.161   0.160   0.214  -0.013  -0.004   0.010
-0.018   0.028  -0.009  -0.001   0.003  -0.002
 0.018  -0.007  -0.001   0.003  -0.003  -0.004
-0.013   0.004   0.006   0.000  -0.005  -0.042
```

The strain's forces shift the atoms by the inverse of the force constants times those forces, and the Raman tensors turn the shifts into a further change of ε∞, 4π/V times their product. That adds:

```
 0.010   0.076   0.023   0.005  -0.002  -0.010
 0.031  -0.002   0.020  -0.007  -0.003   0.000
 0.055   0.067   0.005   0.004  -0.003   0.002
-0.004  -0.005  -0.002  -0.005  -0.001  -0.002
 0.010   0.014   0.006  -0.003  -0.003  -0.004
 0.003  -0.003  -0.007   0.002   0.003  -0.002
```

So the whole tensor is:

```
 0.248   0.172   0.202  -0.013   0.015  -0.025
 0.135   0.254   0.193   0.016  -0.014   0.005
 0.217   0.227   0.218  -0.009  -0.007   0.012
-0.022   0.023  -0.010  -0.006   0.002  -0.004
 0.028   0.007   0.005   0.000  -0.006  -0.008
-0.011   0.001  -0.001   0.001  -0.002  -0.044
```

The strain yy was repeated from a mesh of 4×3×3, which returned these values of ε∞ for its two senses:

```
2.937902 2.904352 2.882553 0.006160 0.006221 -0.005600
2.954614 2.948608 2.909393 0.011189 0.005080 -0.005072
```

Its largest entry is p₂₂ = 0.254. The tests of the frequencies move the ions' part by up to 0.0001, and an error of 4% in every Raman tensor, half of the largest change that the finer mesh made in a tensor's square, by up to 0.0027. That repeat moves its column by up to 0.0028. In quadrature, and rounded up, that is ±0.004. The cutoff and the size of the strains weren't tested.

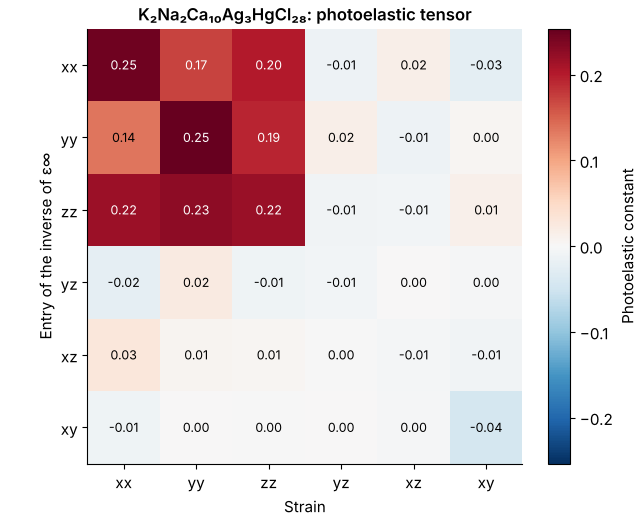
The photoelastic constants of polymorph F1 of K2Na2Ca10Ag3HgCl28, with the atoms free: the change of each entry of the inverse of ε∞ for each strain.

The same stresses and forces give the elastic constants in GPa, with the atoms free:

```
54.1  17.2  23.5  -0.2   1.9  -1.5
17.2  50.2  21.0   1.4   1.3  -0.6
23.5  21.0  51.3  -0.5  -0.1   2.5
-0.2   1.4  -0.5  10.6   2.3   0.3
 1.9   1.3  -0.1   2.3   9.7   0.5
-1.5  -0.6   2.5   0.3   0.5  10.8
```

Their inverse gives the strains for a pressure of 1 GPa as -1.0505, -1.2401, -0.9585, 0.0227, 0.3525, -0.0129%. Through p, ε∞ then changes by 0.05742, 0.05528 and 0.06041 along x, y and z, and over 2n that is 0.01673, 0.01616 and 0.01776 in the index for each GPa.

Sound bends light in proportion to n⁶p²/ρv³. The density ρ is 2888 kg/m³, and the speed v of a compression along each axis, taken as √(C/ρ) with that axis's own constant, is 4330, 4169 and 4216 m/s. With the light's polarisation as rows and the sound's direction as columns, the figures in 10⁻¹⁵ s³/kg are:

```
6.68  3.62  4.82
1.95  7.69  4.32
4.86  5.95  5.34
```

That leaves out the coupling to shear waves along an axis of low symmetry.

The error bars are numerical, and rounded up. They leave out the functional's own error, which is usually the larger, and all effects of temperature.

These are this log's own runs. The modes and the unstrained crystal's tensors are from those of the earlier logs, whose wall times name their builds.

```
Our DFT code, r²SCAN+rVV10 with spin, the stress and forces of a strained cell: 46 atoms (P1 at rest), 5×4×4 k-points, 500 eV, 81 s (median of 12 runs) on one NVIDIA H100 GPU
Our DFT code, HSE06 with spin, ε∞ of a strained cell: 46 atoms (P1 at rest), 3×2×2 k-points, 500 eV, 7.3 min (median of 12 runs) on one NVIDIA H100 GPU
Our DFT code, HSE06 with spin, ε∞ of a strained cell, from a finer mesh: 46 atoms (P1 at rest), 4×3×3 k-points, 500 eV, 23.6 min (median of 2 runs) on one NVIDIA H100 GPU
```
